# The electronic properties of each polymorph of LiErAlPbBr9

The nominal charges in LiErAlPbBr9 are Li +1, Er +3, Al +3, Pb +2 and Br -1. A search with a learned interatomic potential found its low states, of which a few were chosen to stand for the rest. The states were relaxed in DFT (VASP 6.6.1, r²SCAN+rVV10, PAW, a cutoff of 600 eV, no spin-orbit coupling and no U), keeping their symmetry. They were picked by the potential's energies, as the lowest states of the close polymorphs and of some unlike ones, with samples of the orderings, so some low states are left out. The relaxations used a coarser k-mesh than the final energies and bands. The 4f electrons of Er were held in the core. A structure is given by its space group, its conventional cell in Å and degrees, and one atom of each site, with its Wyckoff position and fractional coordinates. Wave vectors and meshes refer to the primitive cell that was calculated, which isn't always the one printed. An atom's neighbours are those within 1.2 times the distance of its nearest, with each distance scaled by the two atoms' covalent radii, and any within the sum of those radii.

The states, with their space group (at a looser tolerance than in the listed structures), their energy in meV per atom above the lowest in DFT and in the learned potential, their volume in Å³/atom, and their r²SCAN+rVV10 gap in eV:
F1-1 (one ordering of polymorph F1), P1: 0.0, 0.0, 31.27, 4.06
F3-1 (one ordering of polymorph F3), P1: +2.1, +4.0, 31.75, 3.95
F2-1 (one ordering of polymorph F2), P1: +3.3, +2.8, 31.79, 4.07
S12 (an ordered state), P-1: +3.6, +6.9, 31.42, 3.69
S7 (an ordered state), P1: +4.2, +5.8, 31.66, 3.85
S9 (an ordered state), P1: +4.5, +5.9, 31.74, 3.83
S10 (an ordered state, assigned to no polymorph), P1: +4.5, +6.1, 31.64, 3.88
S13 (an ordered state), P1: +4.7, +7.0, 31.77, 3.81
S21 (an ordered state), P1: +5.6, +8.4, 31.51, 3.95
F1-3 (an ordering of polymorph F1), P1: +6.4, +7.3, 31.56, 4.01
F2-2 (an ordering of polymorph F2), P1: +6.7, +6.6, 32.03, 3.89
S19 (an ordered state), P1: +7.0, +8.3, 31.87, 3.90
S16 (an ordered state), P1: +7.1, +7.5, 31.95, 3.98
F3-2 (an ordering of polymorph F3), P1: +8.4, +9.3, 31.97, 3.79
F1-SQS (a special quasirandom structure of polymorph F1), P1: +9.1, +9.2, 31.75, 3.96
S43 (an ordered state), P1: +10.9, +10.4, 32.57, 4.17
S42 (an ordered state), P1: +11.1, +10.2, 32.69, 4.21
S101 (an ordered state), P1: +14.3, +13.7, 32.28, 4.18
S184 (an ordered state), P1: +18.1, +17.2, 32.77, 3.77
S249 (an ordered state), P1: +18.1, +19.3, 31.32, 3.54
S214 (an ordered state), P1: +18.2, +18.3, 32.55, 3.98
S234 (an ordered state), P1: +18.6, +19.0, 32.16, 3.85
S327 (an ordered state), P1: +21.1, +21.1, 30.43, 4.11
DFT failed for 1 more state: 1 ran out of time.

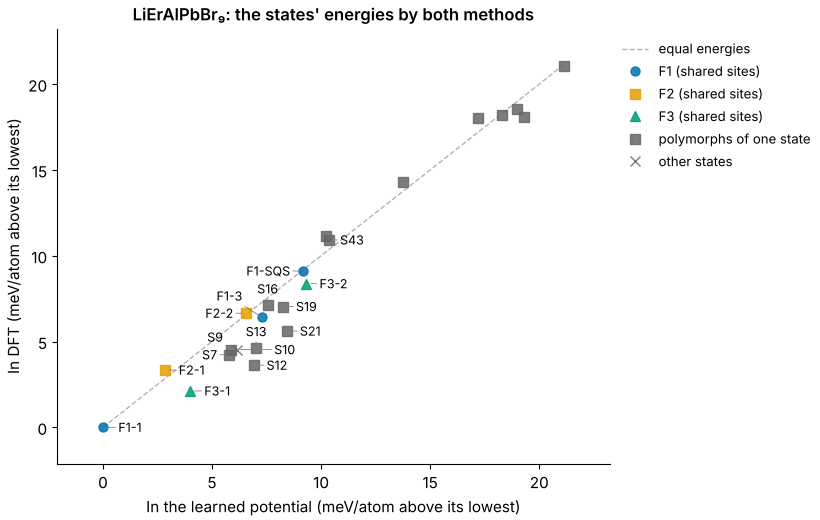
The static energies of the 23 states relaxed in r²SCAN+rVV10 against the learned potential's, by polymorph. Both put F1-1 lowest. After a common shift the two differ by 1.1 meV/atom, as a root mean square.

## Each polymorph's properties

Each polymorph has its own properties, averaged over its own orderings and no others. An ordering's share is the potential's, for all the orderings that it stands for, times the Boltzmann factor of what DFT changes in the energy of its cell. Where one ordering's DFT energy is rough, its polymorph keeps the potential's shares, and DFT moves no weight. An error of 1 meV per atom in a large cell is several kT, so DFT's shares can fall on one ordering by chance, and the average under the potential's own shares follows in brackets. The spread is that over the orderings. The polymorphs' properties are for static structures, with no thermal expansion and no shift of the gap by vibrations.

Polymorph F1 at 100 K: F1-1 100%. That is 1.0 effective orderings, and the weights are the potential's.
volume: 31.27 Å³/atom
r²SCAN+rVV10 gap: 4.061 eV
r²SCAN+rVV10 direct gap: 4.154 eV
mean inverse hole mass: 0.34 per electron mass
mean inverse electron mass: 0.40 per electron mass

Polymorph F1 at 200 K: F1-1 100%. That is 1.0 effective orderings, and the weights are the potential's.
volume: 31.27 Å³/atom, spread 0.00 (31.27)
r²SCAN+rVV10 gap: 4.061 eV, spread 0.000 (4.061)
r²SCAN+rVV10 direct gap: 4.154 eV, spread 0.001 (4.154)
mean inverse hole mass: 0.34 per electron mass, spread 0.00 (0.34)
mean inverse electron mass: 0.40 per electron mass, spread 0.00 (0.40)

Polymorph F1 at 300 K: F1-1 100%. That is 1.0 effective orderings, and DFT moved 0.1% of the weight.
volume: 31.27 Å³/atom, spread 0.01 (31.27)
r²SCAN+rVV10 gap: 4.061 eV, spread 0.001 (4.061)
r²SCAN+rVV10 direct gap: 4.154 eV, spread 0.004 (4.154)
mean inverse hole mass: 0.34 per electron mass, spread 0.00 (0.34)
mean inverse electron mass: 0.40 per electron mass, spread 0.00 (0.40)

Polymorph F1 at 450 K: F1-1 99%, F1-3 1.1%. That is 1.0 effective orderings, and DFT moved 0.7% of the weight.
volume: 31.27 Å³/atom, spread 0.03 (31.27)
r²SCAN+rVV10 gap: 4.061 eV, spread 0.005 (4.061)
r²SCAN+rVV10 direct gap: 4.153 eV, spread 0.015 (4.154)
mean inverse hole mass: 0.33 per electron mass, spread 0.01 (0.34)
mean inverse electron mass: 0.40 per electron mass, spread 0.01 (0.40)

Polymorph F1 at 600 K: F1-1 96%, F1-3 4.5%. That is 1.1 effective orderings, and DFT moved 2.5% of the weight.
volume: 31.28 Å³/atom, spread 0.06 (31.28)
r²SCAN+rVV10 gap: 4.059 eV, spread 0.011 (4.060)
r²SCAN+rVV10 direct gap: 4.148 eV, spread 0.030 (4.152)
mean inverse hole mass: 0.33 per electron mass, spread 0.03 (0.33)
mean inverse electron mass: 0.40 per electron mass, spread 0.01 (0.40)

Polymorph F1 at 750 K: F1-1 89%, F1-3 11%. That is 1.2 effective orderings, and DFT moved 5.1% of the weight.
volume: 31.30 Å³/atom, spread 0.09 (31.29)
r²SCAN+rVV10 gap: 4.056 eV, spread 0.016 (4.058)
r²SCAN+rVV10 direct gap: 4.139 eV, spread 0.045 (4.146)
mean inverse hole mass: 0.32 per electron mass, spread 0.04 (0.33)
mean inverse electron mass: 0.40 per electron mass, spread 0.02 (0.40)

Polymorph F1 at 900 K: F1-1 80%, F1-3 20%. That is 1.5 effective orderings, and DFT moved 7.5% of the weight.
volume: 31.33 Å³/atom, spread 0.12 (31.31)
r²SCAN+rVV10 gap: 4.051 eV, spread 0.021 (4.055)
r²SCAN+rVV10 direct gap: 4.126 eV, spread 0.058 (4.137)
mean inverse hole mass: 0.31 per electron mass, spread 0.05 (0.32)
mean inverse electron mass: 0.41 per electron mass, spread 0.03 (0.40)

Polymorph F1 at 1050 K: F1-1 70%, F1-3 30%. That is 1.7 effective orderings, and DFT moved 9.1% of the weight.
volume: 31.36 Å³/atom, spread 0.13 (31.33)
r²SCAN+rVV10 gap: 4.046 eV, spread 0.024 (4.051)
r²SCAN+rVV10 direct gap: 4.112 eV, spread 0.066 (4.125)
mean inverse hole mass: 0.30 per electron mass, spread 0.06 (0.31)
mean inverse electron mass: 0.41 per electron mass, spread 0.03 (0.41)

Polymorph F1 at 1200 K: F1-1 61%, F1-3 39%. That is 1.9 effective orderings, and DFT moved 10% of the weight.
volume: 31.38 Å³/atom, spread 0.14 (31.36)
r²SCAN+rVV10 gap: 4.041 eV, spread 0.025 (4.046)
r²SCAN+rVV10 direct gap: 4.098 eV, spread 0.071 (4.112)
mean inverse hole mass: 0.28 per electron mass, spread 0.06 (0.30)
mean inverse electron mass: 0.42 per electron mass, spread 0.03 (0.41)

Polymorph F1 at 1500 K: F1-3 55%, F1-1 45%. That is 2.0 effective orderings, and DFT moved 8.5% of the weight.
volume: 31.43 Å³/atom, spread 0.14 (31.41)
r²SCAN+rVV10 gap: 4.033 eV, spread 0.026 (4.037)
r²SCAN+rVV10 direct gap: 4.074 eV, spread 0.072 (4.087)
mean inverse hole mass: 0.26 per electron mass, spread 0.07 (0.27)
mean inverse electron mass: 0.43 per electron mass, spread 0.03 (0.42)

Polymorph F1 at 1800 K: F1-3 67%, F1-1 33%. That is 1.8 effective orderings, and DFT moved 6.6% of the weight.
volume: 31.46 Å³/atom, spread 0.14 (31.45)
r²SCAN+rVV10 gap: 4.027 eV, spread 0.024 (4.030)
r²SCAN+rVV10 direct gap: 4.058 eV, spread 0.068 (4.067)
mean inverse hole mass: 0.25 per electron mass, spread 0.06 (0.26)
mean inverse electron mass: 0.44 per electron mass, spread 0.03 (0.43)

Polymorph F3 at 100 K: F3-1 100%. That is 1.0 effective orderings, and the weights are the potential's.
volume: 31.75 Å³/atom
r²SCAN+rVV10 gap: 3.949 eV
r²SCAN+rVV10 direct gap: 3.949 eV
mean inverse hole mass: 0.39 per electron mass
mean inverse electron mass: 0.90 per electron mass

Polymorph F3 at 200 K: F3-1 100%. That is 1.0 effective orderings, and the weights are the potential's.
volume: 31.75 Å³/atom
r²SCAN+rVV10 gap: 3.949 eV
r²SCAN+rVV10 direct gap: 3.949 eV
mean inverse hole mass: 0.39 per electron mass
mean inverse electron mass: 0.90 per electron mass

Polymorph F3 at 300 K: F3-1 100%. That is 1.0 effective orderings, and the weights are the potential's.
volume: 31.75 Å³/atom, spread 0.00 (31.75)
r²SCAN+rVV10 gap: 3.949 eV, spread 0.000 (3.949)
r²SCAN+rVV10 direct gap: 3.949 eV, spread 0.000 (3.949)
mean inverse hole mass: 0.39 per electron mass, spread 0.00 (0.39)
mean inverse electron mass: 0.90 per electron mass, spread 0.00 (0.90)

Polymorph F3 at 450 K: F3-1 100%. That is 1.0 effective orderings, and DFT moved 0.1% of the weight.
volume: 31.75 Å³/atom, spread 0.00 (31.75)
r²SCAN+rVV10 gap: 3.949 eV, spread 0.004 (3.949)
r²SCAN+rVV10 direct gap: 3.949 eV, spread 0.003 (3.949)
mean inverse hole mass: 0.39 per electron mass, spread 0.01 (0.39)
mean inverse electron mass: 0.90 per electron mass, spread 0.01 (0.90)

Polymorph F3 at 600 K: F3-1 100%. That is 1.0 effective orderings, and DFT moved 0.7% of the weight.
volume: 31.75 Å³/atom, spread 0.01 (31.75)
r²SCAN+rVV10 gap: 3.949 eV, spread 0.011 (3.947)
r²SCAN+rVV10 direct gap: 3.949 eV, spread 0.009 (3.948)
mean inverse hole mass: 0.39 per electron mass, spread 0.02 (0.38)
mean inverse electron mass: 0.89 per electron mass, spread 0.03 (0.89)

Polymorph F3 at 750 K: F3-1 98%, F3-2 1.8%. That is 1.0 effective orderings, and DFT moved 1.9% of the weight.
volume: 31.75 Å³/atom, spread 0.03 (31.75)
r²SCAN+rVV10 gap: 3.946 eV, spread 0.022 (3.943)
r²SCAN+rVV10 direct gap: 3.947 eV, spread 0.019 (3.944)
mean inverse hole mass: 0.38 per electron mass, spread 0.04 (0.38)
mean inverse electron mass: 0.89 per electron mass, spread 0.05 (0.88)

Polymorph F3 at 900 K: F3-1 95%, F3-2 4.8%. That is 1.1 effective orderings, and DFT moved 3.7% of the weight.
volume: 31.76 Å³/atom, spread 0.05 (31.76)
r²SCAN+rVV10 gap: 3.942 eV, spread 0.034 (3.936)
r²SCAN+rVV10 direct gap: 3.943 eV, spread 0.030 (3.938)
mean inverse hole mass: 0.37 per electron mass, spread 0.07 (0.36)
mean inverse electron mass: 0.88 per electron mass, spread 0.09 (0.86)

Polymorph F3 at 1050 K: F3-1 91%, F3-2 9.5%. That is 1.2 effective orderings, and DFT moved 5.6% of the weight.
volume: 31.77 Å³/atom, spread 0.06 (31.78)
r²SCAN+rVV10 gap: 3.934 eV, spread 0.047 (3.925)
r²SCAN+rVV10 direct gap: 3.936 eV, spread 0.041 (3.928)
mean inverse hole mass: 0.36 per electron mass, spread 0.09 (0.34)
mean inverse electron mass: 0.86 per electron mass, spread 0.12 (0.84)

Polymorph F3 at 1200 K: F3-1 84%, F3-2 16%. That is 1.4 effective orderings, and DFT moved 7.1% of the weight.
volume: 31.78 Å³/atom, spread 0.08 (31.80)
r²SCAN+rVV10 gap: 3.924 eV, spread 0.059 (3.913)
r²SCAN+rVV10 direct gap: 3.928 eV, spread 0.051 (3.918)
mean inverse hole mass: 0.34 per electron mass, spread 0.11 (0.32)
mean inverse electron mass: 0.83 per electron mass, spread 0.15 (0.80)

Polymorph F3 at 1500 K: F3-1 69%, F3-2 31%. That is 1.7 effective orderings, and DFT moved 8.4% of the weight.
volume: 31.81 Å³/atom, spread 0.10 (31.83)
r²SCAN+rVV10 gap: 3.900 eV, spread 0.074 (3.887)
r²SCAN+rVV10 direct gap: 3.907 eV, spread 0.064 (3.895)
mean inverse hole mass: 0.29 per electron mass, spread 0.14 (0.27)
mean inverse electron mass: 0.77 per electron mass, spread 0.19 (0.74)

Polymorph F3 at 1800 K: F3-1 55%, F3-2 45%. That is 2.0 effective orderings, and DFT moved 7.7% of the weight.
volume: 31.84 Å³/atom, spread 0.11 (31.86)
r²SCAN+rVV10 gap: 3.877 eV, spread 0.080 (3.865)
r²SCAN+rVV10 direct gap: 3.887 eV, spread 0.069 (3.876)
mean inverse hole mass: 0.25 per electron mass, spread 0.15 (0.22)
mean inverse electron mass: 0.71 per electron mass, spread 0.20 (0.68)

Polymorph F2 at 100 K: F2-1 100%. That is 1.0 effective orderings, and the weights are the potential's.
volume: 31.79 Å³/atom
r²SCAN+rVV10 gap: 4.070 eV
r²SCAN+rVV10 direct gap: 4.085 eV
mean inverse hole mass: 0.25 per electron mass
mean inverse electron mass: 0.53 per electron mass

Polymorph F2 at 200 K: F2-1 100%. That is 1.0 effective orderings, and DFT moved under 0.05% of the weight.
volume: 31.79 Å³/atom, spread 0.00 (31.79)
r²SCAN+rVV10 gap: 4.070 eV, spread 0.002 (4.070)
r²SCAN+rVV10 direct gap: 4.085 eV, spread 0.002 (4.085)
mean inverse hole mass: 0.25 per electron mass, spread 0.00 (0.25)
mean inverse electron mass: 0.53 per electron mass, spread 0.00 (0.53)

Polymorph F2 at 300 K: F2-1 100%. That is 1.0 effective orderings, and DFT moved 0.1% of the weight.
volume: 31.80 Å³/atom, spread 0.01 (31.79)
r²SCAN+rVV10 gap: 4.070 eV, spread 0.009 (4.070)
r²SCAN+rVV10 direct gap: 4.085 eV, spread 0.009 (4.085)
mean inverse hole mass: 0.25 per electron mass, spread 0.00 (0.25)
mean inverse electron mass: 0.53 per electron mass, spread 0.00 (0.53)

Polymorph F2 at 450 K: F2-1 98%, F2-2 2.4%. That is 1.1 effective orderings, and DFT moved 1.0% of the weight.
volume: 31.80 Å³/atom, spread 0.04 (31.80)
r²SCAN+rVV10 gap: 4.066 eV, spread 0.027 (4.068)
r²SCAN+rVV10 direct gap: 4.081 eV, spread 0.029 (4.083)
mean inverse hole mass: 0.25 per electron mass, spread 0.01 (0.25)
mean inverse electron mass: 0.53 per electron mass, spread 0.00 (0.53)

Polymorph F2 at 600 K: F2-1 92%, F2-2 7.8%. That is 1.2 effective orderings, and DFT moved 2.6% of the weight.
volume: 31.81 Å³/atom, spread 0.06 (31.81)
r²SCAN+rVV10 gap: 4.057 eV, spread 0.047 (4.061)
r²SCAN+rVV10 direct gap: 4.071 eV, spread 0.051 (4.075)
mean inverse hole mass: 0.25 per electron mass, spread 0.02 (0.25)
mean inverse electron mass: 0.53 per electron mass, spread 0.01 (0.53)

Polymorph F2 at 750 K: F2-1 84%, F2-2 16%. That is 1.4 effective orderings, and DFT moved 4.2% of the weight.
volume: 31.83 Å³/atom, spread 0.09 (31.82)
r²SCAN+rVV10 gap: 4.042 eV, spread 0.065 (4.049)
r²SCAN+rVV10 direct gap: 4.055 eV, spread 0.070 (4.063)
mean inverse hole mass: 0.24 per electron mass, spread 0.03 (0.24)
mean inverse electron mass: 0.53 per electron mass, spread 0.01 (0.53)

Polymorph F2 at 900 K: F2-1 74%, F2-2 26%. That is 1.6 effective orderings, and DFT moved 5.2% of the weight.
volume: 31.86 Å³/atom, spread 0.11 (31.84)
r²SCAN+rVV10 gap: 4.025 eV, spread 0.077 (4.034)
r²SCAN+rVV10 direct gap: 4.036 eV, spread 0.084 (4.046)
mean inverse hole mass: 0.23 per electron mass, spread 0.04 (0.23)
mean inverse electron mass: 0.53 per electron mass, spread 0.01 (0.53)

Polymorph F2 at 1050 K: F2-1 64%, F2-2 36%. That is 1.9 effective orderings, and DFT moved 5.5% of the weight.
volume: 31.88 Å³/atom, spread 0.12 (31.87)
r²SCAN+rVV10 gap: 4.007 eV, spread 0.085 (4.016)
r²SCAN+rVV10 direct gap: 4.017 eV, spread 0.091 (4.027)
mean inverse hole mass: 0.22 per electron mass, spread 0.04 (0.23)
mean inverse electron mass: 0.54 per electron mass, spread 0.01 (0.54)

Polymorph F2 at 1200 K: F2-1 55%, F2-2 45%. That is 2.0 effective orderings, and DFT moved 5.3% of the weight.
volume: 31.90 Å³/atom, spread 0.12 (31.89)
r²SCAN+rVV10 gap: 3.990 eV, spread 0.088 (4.000)
r²SCAN+rVV10 direct gap: 3.999 eV, spread 0.095 (4.009)
mean inverse hole mass: 0.21 per electron mass, spread 0.04 (0.22)
mean inverse electron mass: 0.54 per electron mass, spread 0.01 (0.54)

Polymorph F2 at 1500 K: F2-2 60%, F2-1 40%. That is 1.9 effective orderings, and DFT moved 4.2% of the weight.
volume: 31.94 Å³/atom, spread 0.12 (31.93)
r²SCAN+rVV10 gap: 3.964 eV, spread 0.086 (3.971)
r²SCAN+rVV10 direct gap: 3.970 eV, spread 0.093 (3.978)
mean inverse hole mass: 0.20 per electron mass, spread 0.04 (0.21)
mean inverse electron mass: 0.54 per electron mass, spread 0.01 (0.54)

Polymorph F2 at 1800 K: F2-2 71%, F2-1 29%. That is 1.7 effective orderings, and DFT moved 3.1% of the weight.
volume: 31.96 Å³/atom, spread 0.11 (31.96)
r²SCAN+rVV10 gap: 3.946 eV, spread 0.080 (3.952)
r²SCAN+rVV10 direct gap: 3.951 eV, spread 0.087 (3.957)
mean inverse hole mass: 0.19 per electron mass, spread 0.04 (0.20)
mean inverse electron mass: 0.55 per electron mass, spread 0.01 (0.55)

Polymorph S12, which is taken as one ordered structure:
volume: 31.42 Å³/atom
r²SCAN+rVV10 gap: 3.691 eV
r²SCAN+rVV10 direct gap: 3.691 eV
mean inverse hole mass: 0.41 per electron mass
mean inverse electron mass: 0.90 per electron mass

Polymorph S7, which is taken as one ordered structure:
volume: 31.66 Å³/atom
r²SCAN+rVV10 gap: 3.854 eV
r²SCAN+rVV10 direct gap: 3.884 eV
mean inverse hole mass: 0.33 per electron mass
mean inverse electron mass: 0.99 per electron mass

Polymorph S9, which is taken as one ordered structure:
volume: 31.74 Å³/atom
r²SCAN+rVV10 gap: 3.834 eV
r²SCAN+rVV10 direct gap: 3.834 eV
mean inverse hole mass: 0.23 per electron mass
mean inverse electron mass: 1.00 per electron mass

Polymorph S13, which is taken as one ordered structure:
volume: 31.77 Å³/atom
r²SCAN+rVV10 gap: 3.811 eV
r²SCAN+rVV10 direct gap: 3.855 eV
mean inverse hole mass: 0.24 per electron mass
mean inverse electron mass: 0.91 per electron mass

Polymorph S21, which is taken as one ordered structure:
volume: 31.51 Å³/atom
r²SCAN+rVV10 gap: 3.953 eV
r²SCAN+rVV10 direct gap: 3.979 eV
mean inverse hole mass: 0.17 per electron mass
mean inverse electron mass: 0.96 per electron mass

Polymorph S19, which is taken as one ordered structure:
volume: 31.87 Å³/atom
r²SCAN+rVV10 gap: 3.900 eV
r²SCAN+rVV10 direct gap: 3.900 eV
mean inverse hole mass: 0.29 per electron mass
mean inverse electron mass: 0.90 per electron mass

Polymorph S16, which is taken as one ordered structure:
volume: 31.95 Å³/atom
r²SCAN+rVV10 gap: 3.981 eV
r²SCAN+rVV10 direct gap: 4.012 eV
mean inverse hole mass: 0.30 per electron mass
mean inverse electron mass: 0.71 per electron mass

Polymorph S43, which is taken as one ordered structure:
volume: 32.57 Å³/atom
r²SCAN+rVV10 gap: 4.169 eV
r²SCAN+rVV10 direct gap: 4.177 eV
mean inverse hole mass: 0.38 per electron mass
mean inverse electron mass: 0.34 per electron mass

Polymorph S42, which is taken as one ordered structure:
volume: 32.69 Å³/atom
r²SCAN+rVV10 gap: 4.209 eV
r²SCAN+rVV10 direct gap: 4.243 eV
mean inverse hole mass: 0.03 per electron mass
mean inverse electron mass: 0.44 per electron mass

Polymorph S101, which is taken as one ordered structure:
volume: 32.28 Å³/atom
r²SCAN+rVV10 gap: 4.183 eV
r²SCAN+rVV10 direct gap: 4.183 eV
mean inverse hole mass: 0.25 per electron mass
mean inverse electron mass: 0.38 per electron mass

Polymorph S184, which is taken as one ordered structure:
volume: 32.77 Å³/atom
r²SCAN+rVV10 gap: 3.772 eV
r²SCAN+rVV10 direct gap: 3.958 eV
mean inverse hole mass: 0.34 per electron mass
mean inverse electron mass: 0.55 per electron mass

Polymorph S249, which is taken as one ordered structure:
volume: 31.32 Å³/atom
r²SCAN+rVV10 gap: 3.543 eV
r²SCAN+rVV10 direct gap: 3.543 eV
mean inverse hole mass: 0.39 per electron mass
mean inverse electron mass: 0.93 per electron mass

Polymorph S214, which is taken as one ordered structure:
volume: 32.55 Å³/atom
r²SCAN+rVV10 gap: 3.980 eV
r²SCAN+rVV10 direct gap: 4.001 eV
mean inverse hole mass: 0.12 per electron mass
mean inverse electron mass: 0.09 per electron mass

Polymorph S234, which is taken as one ordered structure:
volume: 32.16 Å³/atom
r²SCAN+rVV10 gap: 3.851 eV
r²SCAN+rVV10 direct gap: 3.851 eV
mean inverse hole mass: 0.24 per electron mass
mean inverse electron mass: 0.86 per electron mass

Polymorph S327, which is taken as one ordered structure:
volume: 30.43 Å³/atom
r²SCAN+rVV10 gap: 4.108 eV
r²SCAN+rVV10 direct gap: 4.108 eV
mean inverse hole mass: 0.45 per electron mass
mean inverse electron mass: 0.38 per electron mass

The average r²SCAN+rVV10 gap of polymorph F1 at 300 K, as each ordering's share times its value:
F1-1: 0.9993 × 4.061 = 4.0586
F1-3: 0.0007 × 4.010 = 0.0028
The sum is 4.0614 over shares of 1.0000, which gives 4.061 eV.

The average r²SCAN+rVV10 gap of polymorph F1 at 900 K, as each ordering's share times its value:
F1-1: 0.8036 × 4.061 = 3.2637
F1-3: 0.1964 × 4.010 = 0.7875
The sum is 4.0513 over shares of 1.0000, which gives 4.051 eV.

The average r²SCAN+rVV10 gap of polymorph F2 at 300 K, as each ordering's share times its value:
F2-1: 0.9976 × 4.070 = 4.0606
F2-2: 0.0024 × 3.894 = 0.0095
The sum is 4.0702 over shares of 1.0000, which gives 4.070 eV.

The average r²SCAN+rVV10 gap of polymorph F2 at 900 K, as each ordering's share times its value:
F2-1: 0.7401 × 4.070 = 3.0125
F2-2: 0.2599 × 3.894 = 1.0121
The sum is 4.0246 over shares of 1.0000, which gives 4.025 eV.

The average r²SCAN+rVV10 gap of polymorph F3 at 900 K, as each ordering's share times its value:
F3-1: 0.9522 × 3.949 = 3.7605
F3-2: 0.0478 × 3.788 = 0.1810
The sum is 3.9415 over shares of 1.0000, which gives 3.942 eV.

The mean density of states of polymorph F1 at 300 K, per eV and atom, every 0.2 eV from -8 eV, with each ordering's valence top or Fermi level at 0:
0.00 0.00 0.00 0.00 0.13 0.30 0.31 0.03 0.00 0.00 0.00 0.00 0.00 0.00 0.04 0.51 0.22 0.00 0.00 0.00 0.00 0.00 0.04 0.34 0.92 1.10 0.65 0.61 1.15 1.31 1.35 1.20 1.24 1.32 1.49 1.70 1.64 1.45 1.33 0.89 0.25 0.01 0.00 0.00 0.00 0.00 0.00 0.00 0.00 0.00 0.00 0.00 0.00 0.00 0.00 0.00 0.00 0.00 0.00 0.00 0.07 0.25 0.61 0.84 0.81 0.67 0.42 0.52 0.72 0.44 0.04 0.01 0.24 0.63 0.80 0.86 0.74 0.67 0.26 0.39

The mean density of states of polymorph F1 at 900 K, per eV and atom, every 0.2 eV from -8 eV, with each ordering's valence top or Fermi level at 0:
0.00 0.00 0.00 0.01 0.13 0.31 0.29 0.03 0.00 0.00 0.00 0.00 0.00 0.00 0.06 0.45 0.20 0.06 0.01 0.00 0.00 0.00 0.05 0.35 0.90 1.07 0.70 0.67 1.14 1.29 1.32 1.20 1.25 1.32 1.49 1.69 1.65 1.47 1.30 0.87 0.25 0.01 0.00 0.00 0.00 0.00 0.00 0.00 0.00 0.00 0.00 0.00 0.00 0.00 0.00 0.00 0.00 0.00 0.00 0.00 0.08 0.26 0.62 0.82 0.80 0.67 0.44 0.55 0.67 0.39 0.07 0.02 0.26 0.64 0.79 0.85 0.75 0.66 0.28 0.39

The mean density of states of polymorph F2 at 300 K, per eV and atom, every 0.2 eV from -8 eV, with each ordering's valence top or Fermi level at 0:
0.00 0.00 0.00 0.00 0.06 0.32 0.32 0.06 0.00 0.00 0.00 0.00 0.00 0.00 0.02 0.43 0.31 0.01 0.00 0.00 0.00 0.00 0.03 0.25 0.77 1.10 0.81 0.49 1.04 1.32 1.39 1.28 1.19 1.28 1.46 1.68 1.75 1.42 1.30 0.98 0.45 0.03 0.00 0.00 0.00 0.00 0.00 0.00 0.00 0.00 0.00 0.00 0.00 0.00 0.00 0.00 0.00 0.00 0.00 0.00 0.04 0.19 0.52 0.76 0.89 0.63 0.55 0.57 0.69 0.49 0.06 0.01 0.17 0.59 0.81 0.79 0.86 0.64 0.38

The mean density of states of polymorph F2 at 900 K, per eV and atom, every 0.2 eV from -8 eV, with each ordering's valence top or Fermi level at 0:
0.00 0.00 0.00 0.02 0.13 0.31 0.26 0.05 0.00 0.00 0.00 0.00 0.00 0.00 0.08 0.44 0.24 0.01 0.00 0.00 0.00 0.00 0.07 0.41 0.90 1.03 0.81 0.66 1.10 1.30 1.35 1.28 1.24 1.33 1.51 1.69 1.70 1.37 1.10 0.76 0.37 0.02 0.00 0.00 0.00 0.00 0.00 0.00 0.00 0.00 0.00 0.00 0.00 0.00 0.00 0.00 0.00 0.00 0.00 0.01 0.10 0.32 0.60 0.74 0.83 0.65 0.58 0.53 0.58 0.39 0.05 0.08 0.34 0.66 0.82 0.77 0.79 0.56 0.38

The mean density of states of polymorph F3 at 300 K, per eV and atom, every 0.2 eV from -8 eV, with each ordering's valence top or Fermi level at 0:
0.00 0.00 0.00 0.00 0.09 0.42 0.25 0.01 0.00 0.00 0.00 0.00 0.00 0.00 0.00 0.01 0.41 0.33 0.01 0.00 0.00 0.00 0.00 0.05 0.47 1.13 1.19 0.99 0.88 1.03 1.12 1.27 1.35 1.36 1.42 1.64 1.86 1.63 1.34 1.02 0.24 0.01 0.00 0.00 0.00 0.00 0.00 0.00 0.00 0.00 0.00 0.00 0.00 0.00 0.00 0.00 0.00 0.00 0.00 0.01 0.10 0.35 0.45 0.71 0.87 0.59 0.47 0.59 0.56 0.34 0.31 0.04 0.08 0.48 0.70 0.84 0.91 0.86 0.53 0.48 0.45 0.62 0.61 0.77 0.69 0.70

The mean density of states of polymorph F3 at 900 K, per eV and atom, every 0.2 eV from -8 eV, with each ordering's valence top or Fermi level at 0:
0.00 0.00 0.00 0.00 0.10 0.42 0.24 0.01 0.00 0.00 0.00 0.00 0.00 0.00 0.00 0.01 0.41 0.34 0.01 0.00 0.00 0.00 0.00 0.05 0.48 1.14 1.18 0.99 0.88 1.03 1.12 1.27 1.36 1.36 1.42 1.64 1.85 1.63 1.34 1.01 0.24 0.01 0.00 0.00 0.00 0.00 0.00 0.00 0.00 0.00 0.00 0.00 0.00 0.00 0.00 0.00 0.00 0.00 0.00 0.02 0.10 0.34 0.45 0.72 0.87 0.60 0.47 0.59 0.55 0.34 0.31 0.04 0.08 0.48 0.71 0.84 0.91 0.85 0.53 0.48

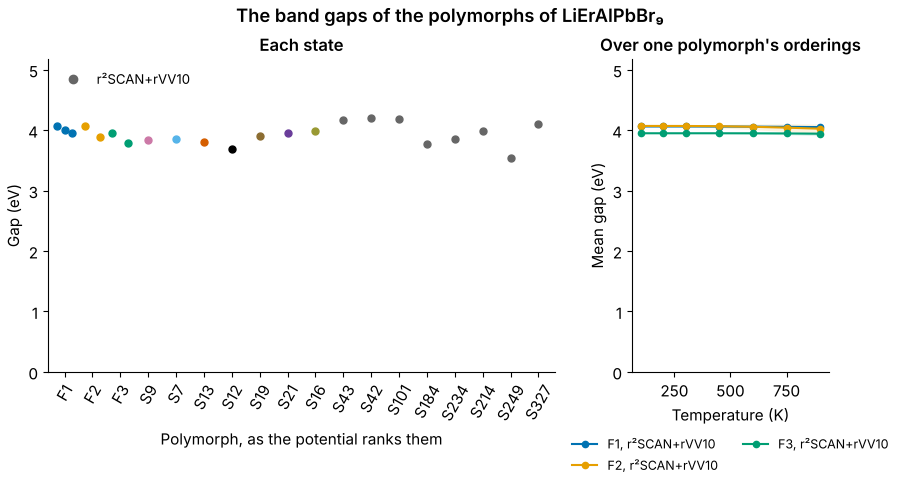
Left, the gaps of each polymorph's states that have DFT; in r²SCAN+rVV10 F1 has 3.96 to 4.06 eV, counting the cell that began quasirandom. Right, each polymorph with shared sites averaged over its own static orderings alone, with their spread shaded. In r²SCAN+rVV10 F1 has 4.06 eV at 300 K and 4.05 at 900 K; F2 has 4.07 eV at 300 K and 4.02 at 900 K; F3 has 3.95 eV at 300 K and 3.94 at 900 K.

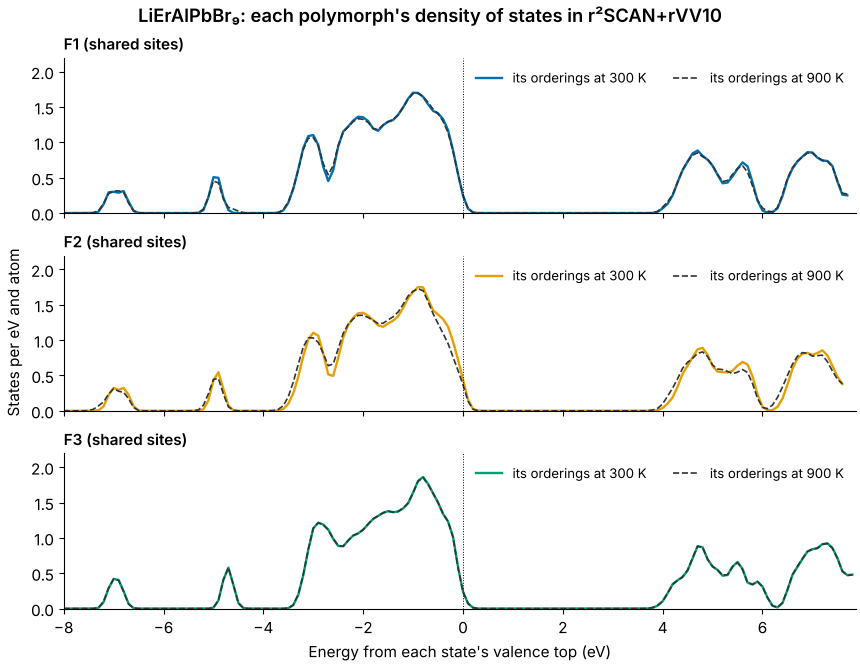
The density of states of F1, F2 and F3, the lowest 3 polymorphs in the potential at 300 K that have DFT. F1, F2 and F3 are each averaged over its own static orderings, as weighted at 300 and 900 K. Each state's valence top is put at 0, and each is smeared by 0.1 eV.
